# Inelastic neutron scattering: ZnCr2CuI2Br8, polymorph F2

The nominal charges in ZnCr2CuI2Br8 are Zn +2, Cr +3, Cu +2, I -1 and Br -1.

The phonons here are calculated in the learned interatomic potential that was used for the structure search.

A neutron that creates a phonon loses that phonon's energy, so the scattering at each momentum transfer Q maps the spectrum. For one mode of angular frequency ω and eigenvector e, the strength is |Σ b·exp(−Q·U·Q/2)·(Q·e)/√m|²·(n + 1)·ħ/(2ω). Σ runs over the primitive cell's N atoms, b is the natural element's coherent scattering length in pymatgen's table, U the atom's mean square displacement, m its mass and n the mode's occupation. The dynamical matrix is taken at Q with the atoms' positions in its phases, so e already holds the phase factor through which the atoms interfere. S(Q, E) is the sum of the strengths in an energy bin, averaged over the directions of Q, and divided by N and by the bin's width. Modes under 0.1 THz are left out.

Polymorph F2 is an ensemble of orderings. This covers ordering F2-53 (P1, 28 atoms), ordering F2-4 (P-1, 28 atoms), ordering F2-1 (P-1, 28 atoms) and ordering F2-219 (P1, 28 atoms), which stand for 52%, 21%, 14% and 13% of its weight at 300 K, each for itself and for any uncalculated orderings that are assigned to it.

## Ordering F2-53

The phonons are the learned potential's, from a supercell of 1400 atoms. In each of 40 shells of Q, 0.25 1/Å thick, 100 vectors were drawn at random. The table gives S(Q, E) in thousandths of fm² per meV and atom, averaged over ranges of Q in 1/Å. Empty rows are skipped. Below the optical modes the scattering comes from few of the vectors, and is the least sure. Warming fills the low modes, but its thermal factor also weakens every one-phonon line, so the warm spectrum can lie under the cold one at high energies.

| Energy (meV) | 20 K, Q 0 to 2 | 20 K, Q 2 to 4 | 20 K, Q 4 to 6 | 20 K, Q 6 to 8 | 20 K, Q 8 to 10 | 300 K, Q 2 to 10 |
| --- | --- | --- | --- | --- | --- | --- |
| 0.0 to 1.0 | 1.6 | 13.0 | 44.3 | 18.5 | 243.1 | 358.8 |
| 1.0 to 1.9 | 2.3 | 38.6 | 146.9 | 247.3 | 317.2 | 778.2 |
| 1.9 to 2.9 | 4.2 | 56.9 | 170.2 | 296.2 | 479.4 | 801.9 |
| 2.9 to 3.8 | 7.4 | 66.8 | 176.3 | 337.6 | 462.6 | 705.4 |
| 3.8 to 4.8 | 6.4 | 67.0 | 167.2 | 283.1 | 415.9 | 536.1 |
| 4.8 to 5.8 | 5.9 | 65.9 | 158.2 | 272.4 | 411.9 | 444.9 |
| 5.8 to 6.7 | 6.3 | 64.7 | 163.8 | 263.6 | 417.4 | 388.0 |
| 6.7 to 7.7 | 5.8 | 65.5 | 157.5 | 290.4 | 423.0 | 355.5 |
| 7.7 to 8.6 | 5.3 | 50.9 | 127.8 | 223.9 | 332.2 | 252.4 |
| 8.6 to 9.6 | 6.0 | 54.7 | 124.1 | 225.1 | 344.2 | 234.9 |
| 9.6 to 10.5 | 6.2 | 58.9 | 147.9 | 256.6 | 361.7 | 243.2 |
| 10.5 to 11.5 | 6.6 | 57.9 | 133.1 | 240.3 | 371.1 | 218.8 |
| 11.5 to 12.5 | 5.4 | 46.0 | 112.0 | 200.6 | 305.5 | 172.4 |
| 12.5 to 13.4 | 3.3 | 28.9 | 71.3 | 123.9 | 193.0 | 104.1 |
| 13.4 to 14.4 | 3.8 | 31.5 | 82.4 | 151.4 | 234.6 | 117.4 |
| 14.4 to 15.3 | 2.7 | 24.4 | 62.7 | 111.8 | 177.3 | 86.0 |
| 15.3 to 16.3 | 1.1 | 11.4 | 29.2 | 52.7 | 80.0 | 40.3 |
| 16.3 to 17.3 | 1.6 | 13.2 | 35.4 | 66.9 | 99.3 | 47.8 |
| 17.3 to 18.2 | 3.5 | 27.9 | 70.6 | 126.3 | 190.8 | 87.4 |
| 18.2 to 19.2 | 2.3 | 19.4 | 48.7 | 88.0 | 133.1 | 60.4 |
| 19.2 to 20.1 | 1.1 | 6.7 | 18.2 | 30.5 | 45.8 | 19.3 |
| 20.1 to 21.1 | 1.8 | 10.6 | 27.7 | 46.8 | 73.9 | 30.6 |
| 21.1 to 22.1 | 4.7 | 22.8 | 60.9 | 113.8 | 175.4 | 68.8 |
| 22.1 to 23.0 | 1.2 | 6.2 | 18.3 | 35.2 | 51.9 | 19.3 |
| 23.0 to 24.0 | 3.9 | 19.4 | 53.4 | 104.8 | 153.9 | 54.9 |
| 26.8 to 27.8 | 2.4 | 9.9 | 28.8 | 53.9 | 79.2 | 26.2 |
| 27.8 to 28.8 | 2.6 | 8.9 | 27.9 | 54.3 | 77.0 | 24.7 |
| 28.8 to 29.7 | 1.5 | 5.7 | 16.9 | 29.8 | 47.2 | 15.7 |
| 29.7 to 30.7 | 1.0 | 3.4 | 10.9 | 20.5 | 27.8 | 10.2 |
| 30.7 to 31.6 | 1.2 | 4.1 | 11.9 | 23.8 | 37.8 | 11.7 |
| 31.6 to 32.6 | 1.1 | 3.7 | 10.8 | 20.9 | 31.1 | 10.6 |
| 32.6 to 33.6 | 0.6 | 2.0 | 5.8 | 11.8 | 17.4 | 5.9 |
| 33.6 to 34.5 | 1.3 | 5.0 | 14.2 | 28.1 | 39.1 | 13.4 |
| 34.5 to 35.5 | 1.2 | 4.1 | 11.8 | 23.9 | 35.3 | 12.0 |
| 35.5 to 36.4 | 0.6 | 2.3 | 6.2 | 14.1 | 20.2 | 6.5 |
| 36.4 to 37.4 | 0.3 | 1.2 | 3.4 | 6.5 | 10.3 | 3.3 |

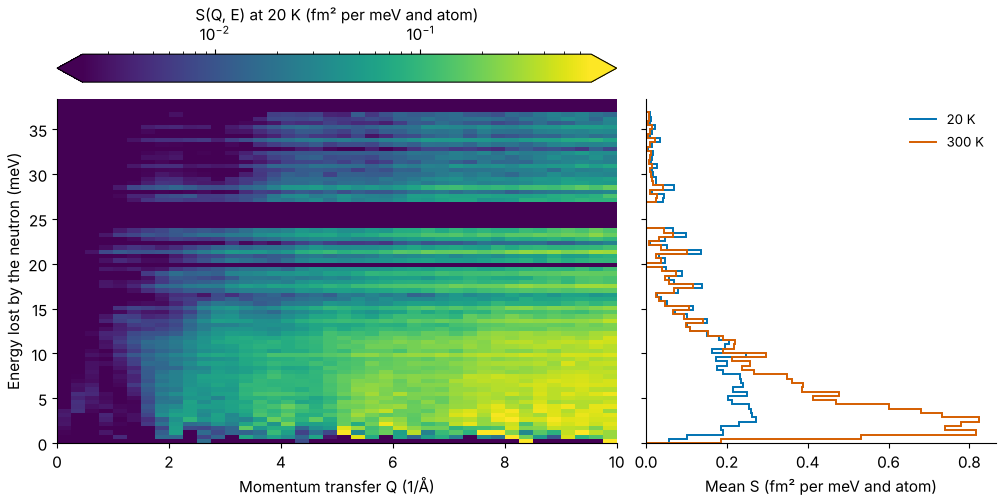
The coherent one-phonon scattering by a powder of ordering F2-53 at 20 K (left, on a logarithmic scale), and its mean over Q from 2 to 10 1/Å at two temperatures (right). The speckle comes from sampling 100 vectors in each shell of Q.

These are the peaks of the mean spectrum at 20 K. A peak is a bin, 0.48 meV wide, that stands over three combined standard errors above the dip between it and any higher one. The search starts after the first bin that lies wholly above 0.1 THz, and at most the ten highest are listed.

| Energy (meV) | THz | S (fm² per meV and atom) | Standard error of S over ten batches of directions |
| --- | --- | --- | --- |
| 2.6 | 0.64 | 0.2712 | ±0.0162 |
| 5.5 | 1.33 | 0.2505 | ±0.0050 |
| 6.5 | 1.56 | 0.2393 | ±0.0034 |
| 8.9 | 2.14 | 0.1999 | ±0.0051 |
| 9.8 | 2.38 | 0.2485 | ±0.0030 |
| 11.3 | 2.72 | 0.2064 | ±0.0035 |
| 13.7 | 3.30 | 0.1496 | ±0.0017 |
| 15.1 | 3.65 | 0.1170 | ±0.0026 |
| 17.5 | 4.23 | 0.1388 | ±0.0022 |
| 21.3 | 5.16 | 0.1352 | ±0.0019 |

## Ordering F2-4

The phonons are the learned potential's, from a supercell of 1456 atoms. In each of 40 shells of Q, 0.25 1/Å thick, 100 vectors were drawn at random. The table gives S(Q, E) in thousandths of fm² per meV and atom, averaged over ranges of Q in 1/Å. Empty rows are skipped. Below the optical modes the scattering comes from few of the vectors, and is the least sure. Warming fills the low modes, but its thermal factor also weakens every one-phonon line, so the warm spectrum can lie under the cold one at high energies.

| Energy (meV) | 20 K, Q 0 to 2 | 20 K, Q 2 to 4 | 20 K, Q 4 to 6 | 20 K, Q 6 to 8 | 20 K, Q 8 to 10 | 300 K, Q 2 to 10 |
| --- | --- | --- | --- | --- | --- | --- |
| 0.0 to 1.0 | 2.1 | 5.5 | 10.0 | 16.1 | 46.2 | 99.0 |
| 1.0 to 1.9 | 2.2 | 45.2 | 78.2 | 103.7 | 193.7 | 487.4 |
| 1.9 to 2.9 | 4.1 | 51.9 | 159.2 | 216.7 | 301.0 | 686.1 |
| 2.9 to 3.8 | 5.0 | 59.4 | 158.7 | 271.6 | 421.2 | 664.6 |
| 3.8 to 4.8 | 7.0 | 70.4 | 183.4 | 292.6 | 471.8 | 624.6 |
| 4.8 to 5.8 | 7.0 | 64.9 | 173.3 | 303.0 | 412.5 | 508.0 |
| 5.8 to 6.7 | 5.3 | 62.2 | 160.4 | 259.2 | 395.4 | 409.8 |
| 6.7 to 7.7 | 7.2 | 75.7 | 186.3 | 332.8 | 498.9 | 439.3 |
| 7.7 to 8.7 | 5.9 | 59.8 | 144.3 | 251.5 | 373.6 | 304.7 |
| 8.7 to 9.6 | 6.7 | 52.6 | 136.2 | 230.0 | 351.4 | 253.9 |
| 9.6 to 10.6 | 7.5 | 60.4 | 154.1 | 251.3 | 387.4 | 264.8 |
| 10.6 to 11.5 | 5.5 | 53.2 | 127.7 | 227.9 | 336.3 | 216.8 |
| 11.5 to 12.5 | 4.8 | 40.5 | 104.3 | 189.8 | 288.5 | 171.8 |
| 12.5 to 13.5 | 3.6 | 34.4 | 86.2 | 159.7 | 246.5 | 140.6 |
| 13.5 to 14.4 | 3.6 | 33.1 | 86.3 | 147.9 | 236.7 | 130.1 |
| 14.4 to 15.4 | 1.7 | 16.9 | 41.2 | 76.3 | 111.7 | 63.5 |
| 15.4 to 16.3 | 1.9 | 14.6 | 36.8 | 68.3 | 107.2 | 55.7 |
| 16.3 to 17.3 | 2.1 | 16.7 | 42.2 | 83.7 | 120.9 | 61.7 |
| 17.3 to 18.3 | 2.8 | 18.5 | 51.6 | 91.4 | 131.6 | 65.6 |
| 18.3 to 19.2 | 3.4 | 26.2 | 64.4 | 118.1 | 177.8 | 86.0 |
| 19.2 to 20.2 | 1.1 | 6.2 | 16.7 | 32.1 | 48.2 | 21.4 |
| 21.1 to 22.1 | 4.6 | 23.6 | 61.1 | 126.0 | 185.1 | 77.7 |
| 22.1 to 23.1 | 1.2 | 6.7 | 16.8 | 34.3 | 49.1 | 19.6 |
| 23.1 to 24.0 | 2.4 | 13.8 | 37.5 | 71.0 | 108.9 | 41.0 |
| 24.0 to 25.0 | 2.2 | 11.4 | 27.7 | 54.2 | 84.4 | 30.8 |
| 26.0 to 26.9 | 1.0 | 3.1 | 10.9 | 16.9 | 29.2 | 9.8 |
| 26.9 to 27.9 | 2.9 | 11.4 | 31.6 | 65.9 | 95.4 | 33.0 |
| 27.9 to 28.8 | 0.4 | 1.6 | 3.8 | 8.3 | 15.0 | 4.3 |
| 28.8 to 29.8 | 1.5 | 4.6 | 14.3 | 29.4 | 44.0 | 15.5 |
| 29.8 to 30.8 | 2.0 | 6.9 | 21.2 | 39.4 | 60.2 | 21.7 |
| 30.8 to 31.7 | 1.3 | 5.2 | 14.4 | 27.7 | 39.3 | 14.4 |
| 31.7 to 32.7 | 0.6 | 2.4 | 7.0 | 13.1 | 20.9 | 7.0 |
| 32.7 to 33.6 | 0.6 | 2.7 | 8.0 | 15.7 | 24.0 | 8.6 |
| 33.6 to 34.6 | 0.8 | 3.2 | 8.2 | 18.2 | 26.7 | 9.1 |
| 34.6 to 35.6 | 1.3 | 4.7 | 13.6 | 27.3 | 43.4 | 14.9 |
| 35.6 to 36.5 | 0.5 | 2.2 | 6.0 | 11.8 | 18.8 | 6.3 |
| 36.5 to 37.5 | 0.3 | 1.3 | 3.6 | 9.2 | 11.0 | 4.1 |

These are the peaks of the mean spectrum at 20 K. A peak is a bin, 0.48 meV wide, that stands over three combined standard errors above the dip between it and any higher one. The search starts after the first bin that lies wholly above 0.1 THz, and at most the ten highest are listed.

| Energy (meV) | THz | S (fm² per meV and atom) | Standard error of S over ten batches of directions |
| --- | --- | --- | --- |
| 4.6 | 1.10 | 0.2588 | ±0.0092 |
| 7.0 | 1.69 | 0.2793 | ±0.0069 |
| 9.4 | 2.27 | 0.2371 | ±0.0055 |
| 11.3 | 2.73 | 0.1973 | ±0.0044 |
| 12.7 | 3.08 | 0.1698 | ±0.0037 |
| 14.2 | 3.43 | 0.1404 | ±0.0017 |
| 15.6 | 3.78 | 0.0982 | ±0.0022 |
| 17.5 | 4.24 | 0.0906 | ±0.0025 |
| 19.0 | 4.59 | 0.1094 | ±0.0028 |
| 21.4 | 5.17 | 0.1652 | ±0.0033 |

## Ordering F2-1

The phonons are the learned potential's, from a supercell of 1456 atoms. In each of 40 shells of Q, 0.25 1/Å thick, 100 vectors were drawn at random. The table gives S(Q, E) in thousandths of fm² per meV and atom, averaged over ranges of Q in 1/Å. Empty rows are skipped. Below the optical modes the scattering comes from few of the vectors, and is the least sure. Warming fills the low modes, but its thermal factor also weakens every one-phonon line, so the warm spectrum can lie under the cold one at high energies.

| Energy (meV) | 20 K, Q 0 to 2 | 20 K, Q 2 to 4 | 20 K, Q 4 to 6 | 20 K, Q 6 to 8 | 20 K, Q 8 to 10 | 300 K, Q 2 to 10 |
| --- | --- | --- | --- | --- | --- | --- |
| 0.0 to 1.0 | 2.1 | 7.6 | 16.2 | 60.8 | 201.1 | 303.8 |
| 1.0 to 1.9 | 3.8 | 36.2 | 99.6 | 150.3 | 271.5 | 595.2 |
| 1.9 to 2.9 | 4.7 | 75.7 | 190.7 | 247.8 | 367.8 | 799.2 |
| 2.9 to 3.9 | 5.8 | 59.4 | 144.6 | 267.2 | 441.5 | 633.8 |
| 3.9 to 4.8 | 5.8 | 63.1 | 173.7 | 277.9 | 402.2 | 550.5 |
| 4.8 to 5.8 | 6.6 | 68.1 | 185.4 | 286.1 | 431.2 | 496.8 |
| 5.8 to 6.7 | 6.5 | 66.9 | 166.4 | 301.0 | 436.6 | 422.8 |
| 6.7 to 7.7 | 5.7 | 65.2 | 165.4 | 288.3 | 419.5 | 373.2 |
| 7.7 to 8.7 | 4.6 | 50.2 | 124.4 | 216.2 | 305.1 | 250.2 |
| 8.7 to 9.6 | 6.1 | 52.4 | 139.3 | 240.2 | 365.0 | 254.3 |
| 9.6 to 10.6 | 7.3 | 61.4 | 158.4 | 259.2 | 386.4 | 263.0 |
| 10.6 to 11.6 | 5.7 | 51.6 | 121.8 | 209.7 | 319.8 | 199.3 |
| 11.6 to 12.5 | 5.1 | 43.9 | 110.5 | 204.1 | 314.6 | 178.3 |
| 12.5 to 13.5 | 3.4 | 28.3 | 73.2 | 135.2 | 216.6 | 115.2 |
| 13.5 to 14.5 | 3.5 | 29.9 | 75.3 | 147.9 | 207.1 | 112.0 |
| 14.5 to 15.4 | 2.9 | 26.0 | 62.8 | 109.7 | 168.7 | 87.9 |
| 15.4 to 16.4 | 1.8 | 15.0 | 39.5 | 67.4 | 106.0 | 54.5 |
| 16.4 to 17.3 | 1.5 | 11.3 | 27.4 | 59.1 | 84.6 | 39.9 |
| 17.3 to 18.3 | 4.7 | 35.1 | 95.9 | 171.4 | 254.8 | 120.1 |
| 18.3 to 19.3 | 1.9 | 14.5 | 35.4 | 68.9 | 101.1 | 47.7 |
| 19.3 to 20.2 | 1.1 | 6.7 | 14.8 | 28.6 | 46.4 | 19.4 |
| 20.2 to 21.2 | 1.0 | 6.3 | 15.5 | 29.7 | 48.2 | 19.8 |
| 21.2 to 22.2 | 3.7 | 17.2 | 46.7 | 90.4 | 137.5 | 55.0 |
| 22.2 to 23.1 | 3.3 | 17.6 | 43.9 | 88.3 | 131.6 | 48.3 |
| 23.1 to 24.1 | 2.6 | 15.0 | 39.3 | 72.8 | 115.7 | 41.7 |
| 24.1 to 25.1 | 0.0 | 0.0 | 0.0 | 0.2 | 0.2 | 0.1 |
| 26.0 to 27.0 | 1.7 | 5.4 | 16.9 | 32.7 | 46.9 | 15.7 |
| 27.0 to 27.9 | 2.3 | 9.8 | 26.8 | 53.0 | 82.4 | 26.2 |
| 27.9 to 28.9 | 1.1 | 3.5 | 10.6 | 20.0 | 30.8 | 9.6 |
| 28.9 to 29.9 | 1.2 | 4.2 | 11.8 | 23.5 | 35.9 | 12.7 |
| 29.9 to 30.8 | 1.4 | 4.4 | 13.0 | 24.6 | 37.0 | 13.1 |
| 30.8 to 31.8 | 1.0 | 3.8 | 11.5 | 24.3 | 32.9 | 11.6 |
| 31.8 to 32.8 | 0.6 | 2.4 | 6.5 | 12.7 | 19.4 | 6.3 |
| 32.8 to 33.7 | 1.1 | 4.5 | 12.5 | 25.2 | 38.2 | 13.2 |
| 33.7 to 34.7 | 1.5 | 5.8 | 15.8 | 32.4 | 48.8 | 16.2 |
| 34.7 to 35.7 | 0.8 | 2.7 | 8.3 | 15.4 | 24.4 | 8.5 |
| 35.7 to 36.6 | 0.5 | 1.9 | 5.4 | 11.1 | 16.3 | 5.4 |
| 36.6 to 37.6 | 0.2 | 1.0 | 3.0 | 6.0 | 9.3 | 3.0 |

These are the peaks of the mean spectrum at 20 K. A peak is a bin, 0.48 meV wide, that stands over three combined standard errors above the dip between it and any higher one. The search starts after the first bin that lies wholly above 0.1 THz, and at most the ten highest are listed.

| Energy (meV) | THz | S (fm² per meV and atom) | Standard error of S over ten batches of directions |
| --- | --- | --- | --- |
| 5.5 | 1.34 | 0.2577 | ±0.0041 |
| 7.0 | 1.69 | 0.2614 | ±0.0038 |
| 9.9 | 2.39 | 0.2397 | ±0.0041 |
| 13.7 | 3.32 | 0.1682 | ±0.0029 |
| 15.2 | 3.67 | 0.1196 | ±0.0028 |
| 17.6 | 4.25 | 0.1442 | ±0.0040 |
| 20.5 | 4.95 | 0.0499 | ±0.0021 |
| 21.4 | 5.18 | 0.1144 | ±0.0015 |
| 22.9 | 5.53 | 0.1272 | ±0.0022 |
| 27.2 | 6.58 | 0.0720 | ±0.0023 |

## Ordering F2-219

The phonons are the learned potential's, from a supercell of 1400 atoms. In each of 40 shells of Q, 0.25 1/Å thick, 100 vectors were drawn at random. The table gives S(Q, E) in thousandths of fm² per meV and atom, averaged over ranges of Q in 1/Å. Empty rows are skipped. Below the optical modes the scattering comes from few of the vectors, and is the least sure. Warming fills the low modes, but its thermal factor also weakens every one-phonon line, so the warm spectrum can lie under the cold one at high energies.

| Energy (meV) | 20 K, Q 0 to 2 | 20 K, Q 2 to 4 | 20 K, Q 4 to 6 | 20 K, Q 6 to 8 | 20 K, Q 8 to 10 | 300 K, Q 2 to 10 |
| --- | --- | --- | --- | --- | --- | --- |
| 0.0 to 1.0 | 0.7 | 12.4 | 89.5 | 72.9 | 110.3 | 397.7 |
| 1.0 to 1.9 | 2.4 | 21.2 | 91.8 | 156.2 | 320.6 | 587.1 |
| 1.9 to 2.9 | 3.9 | 57.1 | 163.6 | 250.2 | 418.6 | 751.3 |
| 2.9 to 3.9 | 5.5 | 58.0 | 152.5 | 269.8 | 425.3 | 632.3 |
| 3.9 to 4.8 | 6.7 | 66.5 | 166.2 | 293.7 | 425.8 | 566.6 |
| 4.8 to 5.8 | 6.6 | 70.5 | 162.3 | 293.0 | 430.4 | 493.2 |
| 5.8 to 6.7 | 5.8 | 67.2 | 160.5 | 273.2 | 434.4 | 418.9 |
| 6.7 to 7.7 | 6.7 | 68.8 | 170.1 | 294.0 | 440.2 | 384.5 |
| 7.7 to 8.7 | 6.3 | 62.0 | 154.3 | 274.4 | 421.8 | 321.2 |
| 8.7 to 9.6 | 5.5 | 51.2 | 116.1 | 217.1 | 303.6 | 224.7 |
| 9.6 to 10.6 | 6.8 | 58.2 | 142.5 | 248.2 | 365.0 | 246.2 |
| 10.6 to 11.6 | 6.0 | 54.3 | 125.4 | 228.7 | 340.0 | 214.3 |
| 11.6 to 12.5 | 5.0 | 42.2 | 106.1 | 179.6 | 285.9 | 163.0 |
| 12.5 to 13.5 | 3.4 | 30.1 | 75.7 | 137.4 | 208.4 | 115.9 |
| 13.5 to 14.5 | 3.8 | 34.4 | 88.7 | 158.2 | 252.1 | 130.6 |
| 14.5 to 15.4 | 2.2 | 20.4 | 49.8 | 97.5 | 152.7 | 76.9 |
| 15.4 to 16.4 | 2.3 | 20.8 | 53.6 | 96.5 | 150.4 | 75.8 |
| 16.4 to 17.3 | 1.5 | 14.8 | 38.9 | 66.9 | 96.2 | 50.4 |
| 17.3 to 18.3 | 1.9 | 15.1 | 39.1 | 70.0 | 103.8 | 50.6 |
| 18.3 to 19.3 | 2.9 | 20.0 | 52.3 | 98.4 | 142.0 | 64.5 |
| 19.3 to 20.2 | 2.0 | 12.7 | 34.2 | 61.3 | 92.1 | 41.6 |
| 20.2 to 21.2 | 2.8 | 14.4 | 38.0 | 70.3 | 107.0 | 44.1 |
| 21.2 to 22.2 | 2.6 | 13.9 | 37.9 | 66.2 | 105.0 | 43.1 |
| 22.2 to 23.1 | 1.0 | 4.9 | 15.1 | 30.0 | 45.2 | 17.1 |
| 23.1 to 24.1 | 0.9 | 5.6 | 15.4 | 28.6 | 39.3 | 16.2 |
| 25.1 to 26.0 | 2.7 | 10.5 | 32.5 | 61.9 | 92.6 | 31.4 |
| 26.0 to 27.0 | 1.4 | 6.2 | 18.0 | 33.8 | 51.2 | 17.6 |
| 27.0 to 27.9 | 3.1 | 12.2 | 34.6 | 68.6 | 100.9 | 34.0 |
| 27.9 to 28.9 | 0.7 | 2.2 | 7.9 | 12.8 | 21.1 | 6.8 |
| 28.9 to 29.9 | 1.5 | 5.3 | 16.2 | 31.8 | 43.4 | 16.2 |
| 29.9 to 30.8 | 1.0 | 3.4 | 9.6 | 17.2 | 28.9 | 9.3 |
| 30.8 to 31.8 | 1.3 | 4.6 | 13.4 | 26.2 | 39.4 | 13.8 |
| 31.8 to 32.8 | 1.2 | 4.7 | 13.4 | 25.3 | 36.6 | 13.3 |
| 32.8 to 33.7 | 1.1 | 4.5 | 12.8 | 25.8 | 36.8 | 13.2 |
| 33.7 to 34.7 | 0.9 | 3.1 | 9.5 | 18.5 | 27.5 | 9.5 |
| 34.7 to 35.6 | 0.8 | 3.2 | 8.9 | 17.5 | 27.6 | 9.3 |
| 35.6 to 36.6 | 0.6 | 1.8 | 4.8 | 12.2 | 15.7 | 5.7 |
| 36.6 to 37.6 | 0.3 | 1.3 | 3.6 | 7.1 | 11.2 | 3.6 |

These are the peaks of the mean spectrum at 20 K. A peak is a bin, 0.48 meV wide, that stands over three combined standard errors above the dip between it and any higher one. The search starts after the first bin that lies wholly above 0.1 THz, and at most the ten highest are listed.

| Energy (meV) | THz | S (fm² per meV and atom) | Standard error of S over ten batches of directions |
| --- | --- | --- | --- |
| 2.6 | 0.64 | 0.2762 | ±0.0192 |
| 4.1 | 0.99 | 0.2573 | ±0.0059 |
| 7.0 | 1.69 | 0.2444 | ±0.0035 |
| 8.4 | 2.04 | 0.2530 | ±0.0080 |
| 9.9 | 2.39 | 0.2118 | ±0.0033 |
| 11.3 | 2.74 | 0.1956 | ±0.0033 |
| 14.2 | 3.44 | 0.1370 | ±0.0026 |
| 17.1 | 4.14 | 0.1077 | ±0.0011 |
| 18.1 | 4.37 | 0.0906 | ±0.0016 |
| 19.0 | 4.60 | 0.1070 | ±0.0015 |

## Limits

As a test, six supercells were drawn from the harmonic phonons' own distribution of displacements, with zero-point motion. This is the rms force that the harmonic constants miss in them, as a share of the whole, at the first of 100, 300 and 600 K where it passes 40%. The test's supercell is smaller than the phonons', and has harmonic constants of its own. A large share need not shift an element's mean frequency much.

| T (K) | All atoms of ordering F2-53 | Cu | Cr | Zn | Br | I |
| --- | --- | --- | --- | --- | --- | --- |
| 600 | 35% | 46% | 29% | 40% | 35% | 33% |

| T (K) | All atoms of ordering F2-4 | Cr | Cu | Zn | Br | I |
| --- | --- | --- | --- | --- | --- | --- |
| 600 | 35% | 30% | 42% | 42% | 35% | 32% |

| T (K) | All atoms of ordering F2-219 | Cr | Zn | I | Br | Cu |
| --- | --- | --- | --- | --- | --- | --- |
| 600 | 35% | 33% | 38% | 33% | 35% | 43% |

The bars cover the sampling alone. Incoherent scattering, absorption, scattering by several phonons and the modes' widths are left out, as is which Q and E an instrument can reach. For Cu in ordering F2-53 46% of the rms force isn't harmonic at 600 K, so that element's motion is rough from there. For Cu in ordering F2-4 42% of the rms force isn't harmonic at 600 K, so that element's motion is rough from there. For Cu in ordering F2-219 43% of the rms force isn't harmonic at 600 K, so that element's motion is rough from there. No separate long-range electric term is added to the phonons, so the splitting of longitudinal from transverse optical modes is missing at Γ and rough near it. The potential has no spins, and magnetic scattering is left out.
